# Inelastic neutron scattering: SrMnAg2I8, polymorph S14

The nominal charges in SrMnAg2I8 are Sr +2, Mn +4, Ag +1 and I -1.

The phonons here are calculated in the learned interatomic potential that was used for the structure search.

A neutron that creates a phonon loses that phonon's energy, so the scattering at each momentum transfer Q maps the spectrum. For one mode of angular frequency ω and eigenvector e, the strength is |Σ b·exp(−Q·U·Q/2)·(Q·e)/√m|²·(n + 1)·ħ/(2ω). Σ runs over the primitive cell's N atoms, b is the natural element's coherent scattering length in pymatgen's table, U the atom's mean square displacement, m its mass and n the mode's occupation. The dynamical matrix is taken at Q with the atoms' positions in its phases, so e already holds the phase factor through which the atoms interfere. S(Q, E) is the sum of the strengths in an energy bin, averaged over the directions of Q, and divided by N and by the bin's width. Modes under 0.1 THz are left out.

## Polymorph S14

The phonons are the learned potential's, from a supercell of 240 atoms. In each of 40 shells of Q, 0.25 1/Å thick, 100 vectors were drawn at random. The table gives S(Q, E) in thousandths of fm² per meV and atom, averaged over ranges of Q in 1/Å. Empty rows are skipped. Below the optical modes the scattering comes from few of the vectors, and is the least sure. Warming fills the low modes, but its thermal factor also weakens every one-phonon line, so the warm spectrum can lie under the cold one at high energies.

| Energy (meV) | 20 K, Q 0 to 2 | 20 K, Q 2 to 4 | 20 K, Q 4 to 6 | 20 K, Q 6 to 8 | 20 K, Q 8 to 10 | 300 K, Q 2 to 10 |
| --- | --- | --- | --- | --- | --- | --- |
| 0.0 to 0.6 | 5.2 | 38.8 | 113.0 | 209.7 | 236.7 | 340.9 |
| 0.6 to 1.3 | 13.7 | 108.5 | 251.8 | 473.4 | 637.7 | 668.1 |
| 1.3 to 1.9 | 16.6 | 153.8 | 384.5 | 606.3 | 783.7 | 673.8 |
| 1.9 to 2.5 | 14.4 | 115.3 | 289.8 | 475.3 | 649.8 | 589.9 |
| 2.5 to 3.1 | 13.0 | 117.5 | 296.3 | 518.8 | 699.0 | 579.9 |
| 3.1 to 3.8 | 9.2 | 91.7 | 225.3 | 403.8 | 556.6 | 474.8 |
| 3.8 to 4.4 | 7.9 | 83.9 | 212.4 | 371.7 | 533.3 | 439.2 |
| 4.4 to 5.0 | 7.3 | 72.4 | 180.2 | 327.6 | 467.2 | 367.0 |
| 5.0 to 5.6 | 8.5 | 70.5 | 180.5 | 348.4 | 494.7 | 367.9 |
| 5.6 to 6.3 | 8.0 | 61.6 | 160.0 | 284.7 | 417.0 | 294.8 |
| 6.3 to 6.9 | 5.4 | 43.2 | 103.6 | 191.2 | 275.7 | 186.7 |
| 6.9 to 7.5 | 6.5 | 44.6 | 114.5 | 208.4 | 284.8 | 170.6 |
| 7.5 to 8.1 | 7.9 | 49.2 | 125.6 | 216.9 | 319.8 | 188.3 |
| 8.1 to 8.8 | 6.4 | 38.9 | 98.3 | 182.4 | 266.6 | 148.3 |
| 8.8 to 9.4 | 6.0 | 37.1 | 95.9 | 173.3 | 261.8 | 135.6 |
| 9.4 to 10.0 | 5.1 | 33.1 | 81.7 | 143.4 | 212.1 | 103.8 |
| 10.0 to 10.6 | 4.2 | 27.9 | 70.0 | 119.4 | 178.0 | 83.0 |
| 10.6 to 11.3 | 2.6 | 15.9 | 41.9 | 70.3 | 106.9 | 47.9 |
| 11.3 to 11.9 | 3.0 | 17.8 | 46.3 | 80.3 | 122.5 | 50.9 |
| 11.9 to 12.5 | 4.6 | 26.8 | 68.0 | 117.7 | 172.8 | 68.4 |
| 12.5 to 13.1 | 4.0 | 24.3 | 64.8 | 119.5 | 169.8 | 68.6 |
| 13.1 to 13.8 | 2.8 | 18.5 | 46.5 | 84.9 | 119.2 | 47.9 |
| 13.8 to 14.4 | 2.9 | 18.8 | 48.9 | 88.4 | 126.8 | 46.8 |
| 14.4 to 15.0 | 3.6 | 20.1 | 54.1 | 98.8 | 139.2 | 54.7 |
| 15.0 to 15.6 | 2.9 | 16.1 | 43.0 | 70.3 | 113.1 | 41.4 |
| 15.6 to 16.3 | 2.4 | 13.7 | 33.2 | 57.7 | 89.2 | 32.0 |
| 16.3 to 16.9 | 2.4 | 13.4 | 35.4 | 55.6 | 91.2 | 31.0 |
| 16.9 to 17.5 | 2.1 | 13.2 | 32.0 | 56.5 | 87.8 | 29.6 |
| 17.5 to 18.1 | 1.9 | 11.5 | 27.1 | 50.6 | 76.8 | 27.0 |
| 18.1 to 18.8 | 1.5 | 7.2 | 18.3 | 33.2 | 47.7 | 13.8 |
| 18.8 to 19.4 | 1.6 | 7.5 | 17.5 | 32.0 | 43.3 | 9.1 |
| 19.4 to 20.0 | 0.9 | 3.9 | 10.0 | 17.4 | 24.1 | 4.6 |
| 20.0 to 20.6 | 0.3 | 1.2 | 3.1 | 6.1 | 9.3 | 1.5 |
| 21.9 to 22.5 | 0.2 | 2.3 | 6.6 | 11.2 | 17.2 | 5.7 |
| 22.5 to 23.1 | 0.3 | 3.7 | 9.7 | 17.3 | 27.3 | 8.8 |
| 23.1 to 23.8 | 0.2 | 2.4 | 6.8 | 11.9 | 18.3 | 5.8 |
| 23.8 to 24.4 | 0.0 | 0.4 | 1.3 | 2.2 | 4.4 | 1.1 |

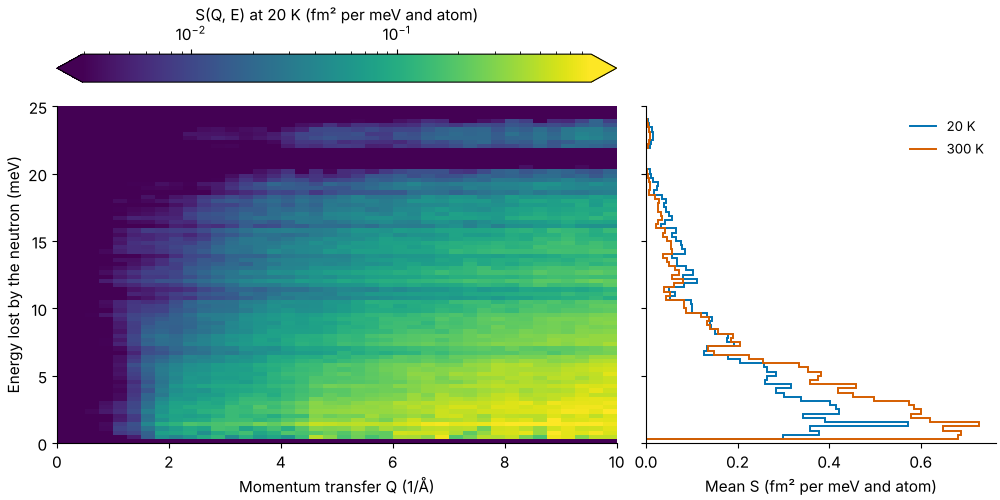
The coherent one-phonon scattering by a powder of S14 at 20 K (left, on a logarithmic scale), and its mean over Q from 2 to 10 1/Å at two temperatures (right). The speckle comes from sampling 100 vectors in each shell of Q.

These are the peaks of the mean spectrum at 20 K. A peak is a bin, 0.31 meV wide, that stands over three combined standard errors above the dip between it and any higher one. The search starts after the first bin that lies wholly above 0.1 THz, and at most the ten highest are listed.

| Energy (meV) | THz | S (fm² per meV and atom) | Standard error of S over ten batches of directions |
| --- | --- | --- | --- |
| 1.4 | 0.34 | 0.5732 | ±0.0114 |
| 2.3 | 0.57 | 0.4217 | ±0.0052 |
| 4.2 | 1.02 | 0.3171 | ±0.0039 |
| 5.2 | 1.25 | 0.2833 | ±0.0030 |
| 7.3 | 1.78 | 0.1920 | ±0.0029 |
| 11.1 | 2.68 | 0.0643 | ±0.0010 |
| 12.0 | 2.91 | 0.1120 | ±0.0013 |
| 12.7 | 3.06 | 0.1021 | ±0.0016 |
| 14.2 | 3.44 | 0.0856 | ±0.0019 |
| 15.8 | 3.82 | 0.0651 | ±0.0018 |

## Limits

As a test, six supercells were drawn from the harmonic phonons' own distribution of displacements, with zero-point motion. This is the rms force that the harmonic constants miss in them, as a share of the whole, at the first of 100, 300 and 600 K where it passes 40%. A large share need not shift an element's mean frequency much.

| T (K) | All atoms of S14 | Mn | Sr | Ag | I |
| --- | --- | --- | --- | --- | --- |
| 100 | 30% | 23% | 21% | 45% | 28% |
| 300 | 58% | 40% | 40% | 80% | 51% |

The bars cover the sampling alone. Incoherent scattering, absorption, scattering by several phonons and the modes' widths are left out, as is which Q and E an instrument can reach. With the force constants interpolated between the supercell's own wave vectors, S14 has imaginary modes down to 0.32i THz, which are left out of any sum that meets them. At q = (−2/11, −1/11, 1/11) in the conventional cell's reciprocal axes, interpolation gives 0.32i THz, and a supercell that holds that wave vector gives 0.32 THz. So that mode is an artefact of the interpolation. False softness tends to overstate the atoms' thermal motion, and makes other values that hang on the lowest modes less sure. In S14 58% of the rms force at 300 K isn't harmonic, so its values at that temperature and above are rough. For Ag in S14 45% of the rms force isn't harmonic at 100 K, so that element's motion is rough from there. No separate long-range electric term is added to the phonons, so the splitting of longitudinal from transverse optical modes is missing at Γ and rough near it. The potential has no spins, and magnetic scattering is left out.
